# The orderings of Sr5Ti9Hg3PbO27 on framework F3

The nominal charges in Sr5Ti9Hg3PbO27 are Sr +2, Ti +4, Hg +2, Pb +2 and O -2. This lists ways in which its elements can be arranged on one framework, each relaxed, atoms and cell together. These energies come from a learned interatomic potential, not from DFT, and are for static structures at zero pressure.

Framework F3 was taken from state S856. In its cell of 45 atoms, Sr, Hg and Pb share sites, which gives 504 arrangements. With the shared sites taken as alike it has space group P-1, and 2 symmetry operations map the cell on itself. Symmetry leaves 252 distinct ones, and all were relaxed.

The mean cell, in Å and degrees: a 5.497, b 8.637, c 11.739, α 90.1, β 90.6, γ 108.0
Its other atoms, in fractional coordinates:
Ti 0.229 0.261 0.497
Ti 0.686 0.149 0.721
Ti 0.134 0.039 0.941
Ti 0.904 0.594 0.830
Ti 0.356 0.483 0.052
Ti 0.794 0.372 0.275
Ti 0.599 0.927 0.165
Ti 0.976 0.816 0.386
Ti 0.450 0.705 0.609
O 0.602 0.430 0.151
O 0.457 0.708 0.113
O 0.852 0.986 0.052
O 0.969 0.315 0.405
O 0.899 0.598 0.331
O 0.569 0.855 0.303
O 0.483 0.204 0.593
O 0.342 0.478 0.560
O 0.719 0.761 0.499
O 0.211 0.752 0.509
O 0.114 0.036 0.437
O 0.474 0.330 0.373
O 0.717 0.655 0.713
O 0.548 0.921 0.671
O 0.970 0.190 0.620
O 0.079 0.529 0.963
O 0.031 0.818 0.886
O 0.380 0.106 0.822
O 0.874 0.084 0.838
O 0.787 0.369 0.777
O 0.207 0.630 0.738
O 0.361 0.990 0.051
O 0.236 0.264 0.997
O 0.595 0.551 0.932
O 0.036 0.886 0.250
O 0.674 0.145 0.225
O 0.096 0.415 0.183
The shared sites:
1 0.388 0.587 0.332
2 0.839 0.483 0.553
3 0.294 0.372 0.774
4 0.068 0.928 0.663
5 0.517 0.817 0.887
6 0.973 0.704 0.105
7 0.745 0.261 0.999
8 0.197 0.154 0.218
9 0.607 0.038 0.446

Each line gives the elements on the shared sites in that order, the space group before relaxing if it isn't P1, the number of arrangements that symmetry makes the same as this one, the relaxed volume in Å³/atom, and the energy in meV per atom above the lowest state of Sr5Ti9Hg3PbO27 that the search found. These are the 100 lowest of the 252, in no order.

Hg Pb Sr Sr Hg Sr Hg Sr Sr, ×2, 11.69, +6.9
Sr Sr Sr Sr Hg Hg Hg Sr Pb, ×2, 11.70, +2.0
Sr Sr Hg Sr Sr Hg Pb Sr Hg, ×2, 11.69, +5.4
Hg Hg Sr Hg Pb Sr Sr Sr Sr, ×2, 11.70, +3.5
Sr Sr Hg Sr Pb Hg Hg Sr Sr, ×2, 11.69, +3.6
Sr Hg Sr Hg Pb Sr Sr Hg Sr, ×2, 11.70, +6.4
Sr Sr Pb Hg Hg Sr Hg Sr Sr, ×2, 11.71, +2.5
Sr Sr Hg Hg Pb Sr Sr Sr Hg, ×2, 11.68, +6.5
Pb Sr Hg Hg Hg Sr Sr Sr Sr, ×2, 11.70, +2.2
Pb Hg Hg Sr Hg Sr Sr Sr Sr, ×2, 11.69, +4.1
Hg Sr Sr Sr Sr Sr Pb Hg Hg, ×2, 11.69, +1.7
Hg Sr Sr Sr Pb Sr Hg Hg Sr, ×2, 11.69, +3.7
Sr Sr Hg Sr Hg Sr Hg Sr Pb, ×2, 11.70, +1.2
Hg Sr Sr Hg Sr Pb Hg Sr Sr, ×2, 11.69, +5.5
Sr Hg Sr Hg Sr Sr Pb Sr Hg, ×2, 11.70, +2.0
Hg Sr Pb Hg Sr Sr Hg Sr Sr, ×2, 11.70, +4.5
Pb Sr Hg Sr Sr Hg Sr Sr Hg, ×2, 11.70, +5.5
Hg Sr Sr Sr Sr Hg Hg Sr Pb, ×2, 11.73, +3.5
Pb Sr Hg Hg Sr Sr Hg Sr Sr, ×2, 11.70, +3.9
Hg Sr Sr Pb Sr Sr Hg Hg Sr, ×2, 11.70, +3.9
Sr Sr Sr Hg Hg Pb Hg Sr Sr, ×2, 11.71, +4.3
Pb Hg Sr Hg Sr Sr Sr Sr Hg, ×2, 11.68, +0.9
Sr Hg Hg Sr Hg Sr Pb Sr Sr, ×2, 11.69, +3.4
Sr Sr Hg Hg Hg Sr Pb Sr Sr, ×2, 11.69, +1.1
Sr Sr Hg Pb Sr Hg Hg Sr Sr, ×2, 11.70, +3.8
Pb Hg Sr Sr Sr Hg Sr Sr Hg, ×2, 11.69, +5.5
Hg Sr Pb Sr Sr Hg Sr Hg Sr, ×2, 11.70, +2.0
Sr Sr Hg Sr Hg Hg Pb Sr Sr, ×2, 11.71, +2.5
Hg Sr Pb Hg Sr Sr Sr Sr Hg, ×2, 11.71, +4.9
Sr Hg Sr Hg Hg Sr Pb Sr Sr, ×2, 11.73, +3.5
Hg Sr Pb Sr Sr Hg Hg Sr Sr, ×2, 11.72, +3.7
Hg Hg Pb Sr Sr Sr Sr Sr Hg, ×2, 11.69, +2.0
Pb Sr Hg Hg Sr Sr Sr Sr Hg, ×2, 11.66, +5.8
Pb Sr Hg Sr Sr Hg Hg Sr Sr, ×2, 11.70, +3.5
Hg Sr Sr Sr Hg Sr Pb Hg Sr, ×2, 11.69, +6.9
Sr Sr Hg Sr Hg Pb Hg Sr Sr, ×2, 11.70, +0.3
Hg Sr Sr Hg Sr Sr Hg Sr Pb, ×2, 11.70, +5.5
Pb Sr Hg Sr Hg Hg Sr Sr Sr, ×2, 11.72, +3.8
Sr Sr Sr Hg Pb Hg Hg Sr Sr, ×2, 11.70, +6.6
Pb Sr Sr Sr Hg Sr Hg Hg Sr, ×2, 11.70, +3.8
Hg Hg Sr Sr Sr Pb Sr Sr Hg, ×2, 11.69, +2.3
Hg Sr Sr Hg Sr Pb Sr Sr Hg, ×2, 11.72, +5.8
Hg Sr Hg Hg Pb Sr Sr Sr Sr, ×2, 11.70, +6.5
Sr Hg Sr Sr Sr Hg Pb Sr Hg, ×2, 11.70, +7.1
Hg Sr Sr Sr Pb Sr Sr Hg Hg, ×2, 11.70, +1.2
Sr Hg Hg Sr Sr Sr Pb Sr Hg, ×2, 11.71, +5.1
Sr Sr Hg Hg Sr Sr Pb Sr Hg, ×2, 11.69, +6.0
Sr Sr Sr Hg Hg Sr Hg Sr Pb, ×2, 11.72, +3.8
Hg Sr Sr Sr Hg Sr Hg Pb Sr, ×2, 11.70, +6.5
Pb Hg Sr Hg Hg Sr Sr Sr Sr, ×2, 11.72, +3.7
Sr Sr Hg Hg Pb Sr Hg Sr Sr, ×2, 11.69, +3.6
Hg Hg Sr Hg Sr Sr Pb Sr Sr, ×2, 11.70, +3.9
Sr Sr Hg Sr Pb Hg Sr Sr Hg, ×2, 11.70, +5.2
Sr Sr Pb Sr Hg Hg Hg Sr Sr, ×2, 11.68, +0.9
Hg Pb Sr Sr Sr Hg Hg Sr Sr, ×2, 11.73, +3.8
Sr Hg Sr Sr Hg Sr Pb Hg Sr, ×2, 11.70, +5.8
Sr Sr Pb Hg Sr Hg Hg Sr Sr, ×2, 11.69, +6.5
Hg Sr Sr Sr Sr Sr Hg Hg Pb, ×2, 11.69, +3.3
Pb Sr Sr Sr Sr Hg Sr Hg Hg, ×2, 11.69, +3.4
Sr Sr Hg Hg Hg Pb Sr Sr Sr, ×2, 11.69, +2.0
Sr Sr Hg Sr Sr Hg Hg Sr Pb, ×2, 11.70, +3.9
Sr Sr Hg Sr Hg Hg Sr Sr Pb, ×2, 11.72, +3.9
Hg Sr Sr Sr Pb Hg Sr Hg Sr, ×2, 11.69, +2.0
Sr Sr Sr Pb Hg Hg Hg Sr Sr, ×2, 11.69, +2.0
Sr Sr Sr Sr Hg Sr Hg Hg Pb, ×2, 11.70, +4.7
Hg Sr Sr Sr Hg Sr Hg Sr Pb, ×2, 11.70, +6.8
Pb Hg Sr Sr Hg Sr Sr Hg Sr, ×2, 11.68, +6.1
Sr Sr Hg Hg Sr Pb Hg Sr Sr, ×2, 11.70, +3.8
Hg Hg Sr Sr Sr Sr Pb Hg Sr, ×2, 11.69, +6.0
Hg Sr Sr Sr Hg Sr Sr Hg Pb, ×2, 11.69, +7.0
Pb Sr Sr Hg Hg Sr Hg Sr Sr, ×2, 11.72, +3.9
Sr Sr Sr Sr Pb Hg Hg Hg Sr, ×2, 11.70, +0.3
Sr Sr Sr Sr Sr Hg Pb Hg Hg, ×2, 11.69, +3.4
Sr Sr Hg Pb Hg Sr Hg Sr Sr, ×2, 11.70, +0.3
Sr Sr Hg Hg Sr Hg Pb Sr Sr, ×2, 11.70, +6.7
Hg Hg Sr Sr Pb Sr Sr Sr Hg, ×2, 11.70, +2.0
Hg Sr Sr Hg Pb Sr Sr Sr Hg, ×2, 11.71, +5.1
Hg Sr Sr Sr Sr Pb Sr Hg Hg, ×2, 11.68, +1.4
Hg Hg Sr Sr Sr Sr Pb Sr Hg, ×2, 11.70, +2.2
Hg Sr Sr Hg Sr Sr Pb Sr Hg, ×2, 11.71, +5.5
Pb Sr Sr Sr Hg Hg Hg Sr Sr, ×2, 11.69, +2.0
Sr Hg Sr Pb Hg Sr Sr Hg Sr, ×2, 11.68, +5.9
Hg Sr Sr Sr Sr Pb Hg Hg Sr, ×2, 11.69, +3.4
Hg Sr Pb Sr Hg Sr Sr Hg Sr, ×2, 11.69, +7.2
Sr Hg Hg Hg Sr Sr Pb Sr Sr, ×2, 11.69, +2.1
Hg Sr Pb Sr Hg Sr Hg Sr Sr, ×2, 11.69, +6.5
Hg Sr Sr Sr Sr Hg Pb Hg Sr, ×2, 11.68, +0.9
Pb Sr Hg Sr Hg Sr Hg Sr Sr, ×2, 11.70, +1.2
Pb Sr Sr Sr Hg Hg Sr Hg Sr, ×2, 11.71, +4.3
Sr Sr Pb Sr Hg Sr Hg Hg Sr, ×2, 11.69, +3.6
Pb Hg Sr Sr Sr Sr Sr Hg Hg, ×2, 11.69, +3.6
Pb Hg Hg Hg Sr Sr Sr Sr Sr, ×2, 11.69, +1.7
Sr Sr Sr Sr Hg Pb Hg Hg Sr, ×2, 11.69, +3.6
Pb Sr Sr Sr Sr Hg Hg Hg Sr, ×2, 11.68, +1.4
Hg Sr Sr Sr Hg Pb Hg Sr Sr, ×2, 11.71, +6.6
Sr Sr Hg Hg Sr Sr Hg Sr Pb, ×2, 11.70, +3.5
Sr Sr Sr Hg Sr Hg Hg Sr Pb, ×2, 11.69, +6.9
Sr Sr Sr Sr Hg Hg Pb Hg Sr, ×2, 11.71, +2.5
Hg Sr Pb Sr Sr Sr Hg Hg Sr, ×2, 11.71, +4.3
Hg Sr Hg Hg Sr Sr Sr Sr Pb, ×2, 11.68, +6.7

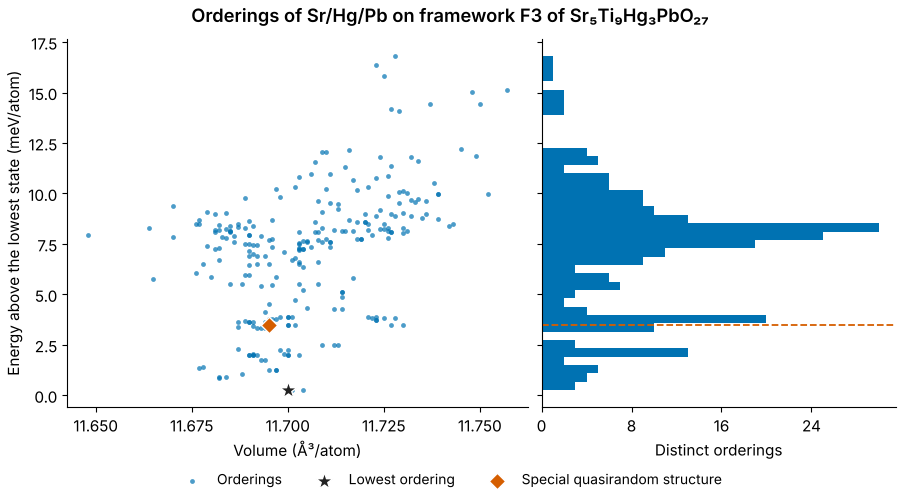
The 252 distinct orderings of Sr/Hg/Pb in the 45-atom cell of framework F3 lie from +0.3 to +16.8 meV/atom once relaxed. The special quasirandom structure lies at +3.5. The mean over all arrangements is +7.1.
